# Photoelasticity: Ba12Zr2Ti2Si3Ge3Pb2O36, polymorph F1

The nominal charges in Ba12Zr2Ti2Si3Ge3Pb2O36 are Ba +2, Zr +4, Ti +4, Si +4, Ge +4, Pb +4 and O -2.

The state of this polymorph that was run is F1-1.

The modes are from r²SCAN+rVV10, and the response to a field from r²SCAN, in our DFT code.

A strain changes the refractive indices. The photoelastic tensor p is the slope of the inverse of ε∞ against the strain.

The relaxed cell was strained in each of the six ways, in both senses, with the atoms held at their fractional places. The stress in GPa, positive in tension, and the forces in eV/Å are from r²SCAN+rVV10 on a mesh of 3×3×3 k-points. ε∞ is from r²SCAN on a mesh of 2×3×2. Shears are engineering strains, and tensors are listed as xx, yy, zz, yz, xz and xy. Our DFT code returned:

```
strain xx +1%
stress 2.6477 0.8609 0.8910 -0.0067 0.0029 0.0676
ε∞ 4.109292 4.085686 3.989192 -0.003234 0.000805 -0.018107
O1 0.05316 -0.03711 0.02131
O2 -0.02235 0.00953 0.02651
O3 0.20206 0.09922 0.09792
O4 0.03223 0.02521 0.00730
O5 -0.06410 0.06129 0.08551
O6 -0.06324 0.02935 -0.08243
O7 -0.06979 0.06532 -0.08268
O8 -0.09481 0.01565 0.09181
O9 0.22107 0.09546 -0.10586
O10 0.10116 0.04741 0.00562
O11 0.05473 -0.02987 -0.01217
O12 -0.05245 0.01470 -0.03346
O13 -0.00267 0.00842 0.00433
O14 0.06631 -0.04283 -0.05492
O15 0.01454 -0.01271 0.02972
O16 -0.01551 0.00862 -0.03356
O17 -0.06452 0.04146 0.05309
O18 0.00804 -0.00630 -0.01175
O19 0.02096 -0.00997 0.02482
O20 -0.05684 0.03521 0.02286
O21 -0.02410 -0.02597 -0.00075
O22 -0.22322 -0.10211 0.10016
O23 0.06602 -0.02670 -0.08395
O24 0.06179 -0.06337 0.08743
O25 0.06400 -0.03051 0.08021
O26 0.05514 -0.05864 -0.08449
O27 -0.01709 -0.02342 -0.00353
O28 -0.21357 -0.10429 -0.09486
O29 0.02241 -0.00751 -0.02277
O30 -0.05986 0.03770 -0.02377
O31 -0.06724 0.03638 -0.04856
O32 0.00225 -0.00962 0.00797
O33 0.02497 -0.01191 -0.03063
O34 -0.01396 0.01676 0.02898
O35 0.00128 0.01064 -0.00749
O36 0.07158 -0.03732 0.04719
Si1 0.01333 0.00646 -0.08584
Si2 -0.04999 -0.12778 -0.02775
Si3 -0.01156 -0.00867 0.08444
Ti1 -0.00455 -0.00105 -0.07357
Ti2 -0.00323 -0.00505 0.07782
Ge1 -0.05761 -0.13485 0.00823
Ge2 0.06275 0.13905 0.01460
Ge3 0.05759 0.13528 -0.00923
Zr1 -0.01895 -0.00494 -0.02608
Zr2 -0.01312 -0.01478 0.02811
Ba1 0.00495 0.01610 -0.00311
Ba2 -0.03826 -0.00999 -0.00420
Ba3 -0.00046 0.01571 -0.00388
Ba4 -0.04569 -0.01064 0.00511
Ba5 -0.04282 -0.00114 0.00248
Ba6 0.04461 -0.00170 0.00148
Ba7 0.04538 0.00798 -0.00721
Ba8 -0.00308 -0.01082 0.00049
Ba9 0.04214 0.00999 0.00309
Ba10 -0.00513 -0.02033 0.00417
Ba11 -0.03689 -0.00030 -0.00416
Ba12 0.04214 -0.00195 0.00762
Pb1 0.00273 0.00482 0.00225
Pb2 -0.00262 0.00040 0.00002

strain xx -1%
stress -2.8271 -0.9322 -0.9533 0.0083 -0.0012 -0.0916
ε∞ 4.079075 4.082286 3.981771 -0.003729 0.001046 -0.014193
O1 -0.05307 0.03805 -0.02335
O2 0.02319 -0.01056 -0.02922
O3 -0.20648 -0.10513 -0.10370
O4 -0.03222 -0.02745 -0.00712
O5 0.06224 -0.06256 -0.08845
O6 0.06398 -0.02953 0.08891
O7 0.06745 -0.06525 0.08526
O8 0.09388 -0.01409 -0.09444
O9 -0.22505 -0.10345 0.11189
O10 -0.10197 -0.04879 -0.00726
O11 -0.05294 0.02598 0.01105
O12 0.05378 -0.01564 0.03600
O13 0.00233 -0.00937 -0.00593
O14 -0.06771 0.04443 0.05673
O15 -0.01894 0.01316 -0.03445
O16 0.01841 -0.00970 0.03854
O17 0.06648 -0.04282 -0.05391
O18 -0.00845 0.00661 0.01441
O19 -0.02355 0.01303 -0.03018
O20 0.05720 -0.03694 -0.02551
O21 0.02372 0.02771 0.00272
O22 0.22695 0.11000 -0.10611
O23 -0.06799 0.02863 0.09130
O24 -0.05843 0.06179 -0.08894
O25 -0.06508 0.03131 -0.08719
O26 -0.05348 0.06020 0.08892
O27 0.01415 0.02492 0.00288
O28 0.21826 0.11007 0.10023
O29 -0.02338 0.00839 0.02575
O30 0.06013 -0.03888 0.02613
O31 0.06744 -0.03455 0.04747
O32 -0.00018 0.00603 -0.01248
O33 -0.02856 0.01092 0.03343
O34 0.01708 -0.01682 -0.03154
O35 -0.00301 -0.00701 0.01161
O36 -0.07098 0.03547 -0.04653
Si1 -0.01097 -0.00922 0.09770
Si2 0.05928 0.14033 0.03137
Si3 0.00823 0.01160 -0.09626
Ti1 0.00339 0.00431 0.06756
Ti2 0.00594 0.00387 -0.07507
Ge1 0.06551 0.14853 -0.00934
Ge2 -0.07134 -0.15346 -0.01703
Ge3 -0.06422 -0.14799 0.01054
Zr1 0.01656 0.01070 0.02923
Zr2 0.01920 0.01166 -0.03237
Ba1 -0.00579 -0.01599 0.00398
Ba2 0.04395 0.01018 0.00374
Ba3 0.00231 -0.01722 0.00488
Ba4 0.05068 0.01199 -0.00549
Ba5 0.04624 0.00108 -0.00274
Ba6 -0.04749 0.00093 -0.00067
Ba7 -0.04914 -0.00951 0.00779
Ba8 0.00192 0.01196 -0.00149
Ba9 -0.04818 -0.01029 -0.00256
Ba10 0.00576 0.02044 -0.00491
Ba11 0.03928 -0.00020 0.00528
Ba12 -0.04477 0.00266 -0.00888
Pb1 -0.00328 -0.00473 -0.00255
Pb2 0.00173 0.00022 0.00039

strain yy +1%
stress 0.8665 2.6403 0.8468 0.0093 0.0063 -0.1200
ε∞ 4.098407 4.100609 3.987089 -0.003704 0.000836 -0.014857
O1 0.09793 -0.26844 0.13592
O2 -0.00284 -0.02858 -0.03741
O3 0.09348 0.12108 0.07657
O4 0.00864 0.00473 -0.02342
O5 -0.07211 0.14332 0.13123
O6 -0.02018 0.04280 -0.00880
O7 -0.07084 0.15949 -0.13117
O8 -0.01407 0.04694 0.00614
O9 0.08608 0.11443 -0.07096
O10 0.02412 0.02237 0.02818
O11 0.10317 -0.37731 -0.14320
O12 -0.01891 0.00118 0.01869
O13 -0.00976 0.04556 -0.03814
O14 0.04245 -0.08222 -0.03925
O15 -0.00890 0.02137 0.00978
O16 0.00504 -0.02180 -0.00830
O17 -0.04221 0.08409 0.04025
O18 0.00807 -0.04470 0.03682
O19 0.00590 0.02797 -0.03246
O20 -0.09953 0.26003 0.13134
O21 -0.00947 -0.00248 -0.02779
O22 -0.08964 -0.11183 0.07064
O23 0.01893 -0.04559 -0.00796
O24 0.07472 -0.15151 0.13345
O25 0.02317 -0.04705 0.01219
O26 0.07418 -0.14155 -0.13031
O27 -0.00946 -0.00857 0.02402
O28 -0.09905 -0.11910 -0.07502
O29 0.00091 0.02464 0.03584
O30 -0.09919 0.26149 -0.12866
O31 -0.03191 0.07740 -0.04102
O32 0.01209 -0.04999 -0.03694
O33 -0.00096 0.02197 -0.01265
O34 0.00587 -0.01717 0.01183
O35 -0.01307 0.05215 0.03405
O36 0.03063 -0.07595 0.04132
Si1 -0.00605 -0.00654 -0.00091
Si2 -0.10952 0.14278 0.14206
Si3 0.00671 0.00331 0.00009
Ti1 -0.00870 -0.00034 -0.21450
Ti2 0.00112 -0.00151 0.21796
Ge1 -0.11024 0.09284 -0.13220
Ge2 0.11437 -0.08279 -0.13374
Ge3 0.11595 -0.08089 0.12434
Zr1 -0.00176 -0.00810 0.00942
Zr2 -0.00515 -0.00246 0.00341
Ba1 0.00318 0.03991 -0.01891
Ba2 0.00402 0.03704 0.01097
Ba3 0.00682 0.03263 0.02231
Ba4 0.00833 0.04064 -0.01241
Ba5 -0.02286 -0.03884 0.01696
Ba6 0.02563 0.03749 -0.01929
Ba7 -0.00837 -0.04024 0.01339
Ba8 -0.00732 -0.03795 -0.02477
Ba9 -0.00467 -0.03281 -0.00733
Ba10 -0.00381 -0.03722 0.01876
Ba11 -0.02470 -0.04410 -0.01516
Ba12 0.02657 0.03682 0.01544
Pb1 0.00168 0.00943 0.00056
Pb2 -0.00449 0.00167 -0.00122

strain yy -1%
stress -0.9261 -2.8067 -0.9169 -0.0099 -0.0052 0.1357
ε∞ 4.089508 4.068027 3.983995 -0.003288 0.001021 -0.017622
O1 -0.10773 0.28170 -0.15041
O2 0.00200 0.02973 0.03985
O3 -0.09764 -0.11714 -0.08011
O4 -0.01401 -0.00710 0.02510
O5 0.07677 -0.14417 -0.13738
O6 0.02080 -0.04214 0.00956
O7 0.07506 -0.15967 0.13775
O8 0.01261 -0.04593 -0.00314
O9 -0.08760 -0.11142 0.07296
O10 -0.02680 -0.02129 -0.03018
O11 -0.11179 0.39500 0.15725
O12 0.01915 -0.00014 -0.01967
O13 0.01096 -0.04934 0.04198
O14 -0.04538 0.08484 0.04033
O15 0.01114 -0.02024 -0.01283
O16 -0.00698 0.02023 0.01095
O17 0.04559 -0.08697 -0.04061
O18 -0.00929 0.04813 -0.04035
O19 -0.00753 -0.02727 0.03150
O20 0.10950 -0.27328 -0.14569
O21 0.01589 0.00437 0.03026
O22 0.09048 0.10872 -0.07286
O23 -0.02065 0.04691 0.00938
O24 -0.07858 0.15041 -0.13875
O25 -0.02404 0.04696 -0.01350
O26 -0.07998 0.14289 0.13803
O27 0.01518 0.01113 -0.02576
O28 0.10292 0.11458 0.07805
O29 -0.00003 -0.02551 -0.03762
O30 0.10889 -0.27431 0.14249
O31 0.03202 -0.07630 0.04015
O32 -0.01255 0.05017 0.03892
O33 0.00414 -0.02191 0.01356
O34 -0.00917 0.01669 -0.01257
O35 0.01376 -0.05197 -0.03548
O36 -0.02955 0.07470 -0.04107
Si1 0.01043 0.00486 0.00154
Si2 0.11900 -0.16287 -0.15493
Si3 -0.01159 -0.00063 -0.00053
Ti1 0.00678 0.00271 0.22003
Ti2 0.00219 0.00047 -0.22630
Ge1 0.12038 -0.10421 0.14425
Ge2 -0.12493 0.09244 0.14477
Ge3 -0.12630 0.09173 -0.13557
Zr1 -0.00218 0.01276 -0.01168
Zr2 0.00977 -0.00174 -0.00332
Ba1 -0.00412 -0.04280 0.02104
Ba2 -0.00270 -0.04080 -0.01196
Ba3 -0.00589 -0.03687 -0.02377
Ba4 -0.00940 -0.04390 0.01294
Ba5 0.02434 0.04274 -0.01615
Ba6 -0.02715 -0.04248 0.01972
Ba7 0.00973 0.04293 -0.01391
Ba8 0.00700 0.04209 0.02614
Ba9 0.00305 0.03568 0.00800
Ba10 0.00510 0.04029 -0.02098
Ba11 0.02617 0.04785 0.01469
Ba12 -0.02790 -0.03988 -0.01503
Pb1 -0.00282 -0.01006 -0.00065
Pb2 0.00348 -0.00137 0.00162

strain zz +1%
stress 0.8890 0.8486 2.4837 -0.0204 0.0026 -0.0587
ε∞ 4.098872 4.085494 3.998511 -0.003549 0.001044 -0.012907
O1 0.00825 -0.05469 0.10285
O2 -0.02934 0.00171 0.05104
O3 0.09232 0.07334 0.04204
O4 -0.00966 -0.00701 -0.00638
O5 -0.06296 0.09859 0.16807
O6 -0.09455 0.05775 -0.20908
O7 -0.05789 0.09825 -0.17061
O8 -0.12047 0.04174 0.29935
O9 0.09627 0.07809 -0.03936
O10 -0.00666 -0.00902 0.00871
O11 0.00416 -0.04370 -0.09396
O12 -0.04089 0.02458 -0.09307
O13 -0.00461 0.03365 -0.04460
O14 0.02488 -0.02704 -0.03293
O15 0.00910 -0.00383 -0.03014
O16 -0.00840 0.00337 0.03422
O17 -0.02481 0.02635 0.03008
O18 0.00543 -0.02838 0.03782
O19 0.02687 -0.00684 0.04790
O20 -0.01173 0.05610 0.10321
O21 0.01102 0.00819 -0.00733
O22 -0.08946 -0.07113 0.03811
O23 0.09828 -0.05618 -0.21442
O24 0.05958 -0.09802 0.15714
O25 0.09298 -0.06175 0.20152
O26 0.05894 -0.09569 -0.16463
O27 0.01016 0.00664 0.00368
O28 -0.08815 -0.06969 -0.03375
O29 0.02674 -0.00121 -0.04748
O30 -0.01015 0.05367 -0.10335
O31 -0.03638 0.04163 -0.05865
O32 0.00051 -0.02971 -0.02276
O33 0.00811 -0.00677 0.02750
O34 -0.00640 0.00682 -0.03336
O35 -0.00199 0.03213 0.02794
O36 0.03370 -0.04031 0.05557
Si1 0.00279 -0.01447 0.08658
Si2 0.13102 -0.03952 -0.04173
Si3 -0.00593 0.00162 -0.08993
Ti1 0.00576 -0.00100 -0.27822
Ti2 0.00608 -0.01151 0.27259
Ge1 0.11564 -0.05303 -0.00220
Ge2 -0.11689 0.04804 0.00117
Ge3 -0.10905 0.05475 0.01277
Zr1 0.00355 -0.00875 0.00710
Zr2 0.00427 -0.00434 0.00387
Ba1 -0.00303 0.01370 -0.04759
Ba2 -0.00566 0.00737 0.01741
Ba3 -0.00247 0.00822 0.04775
Ba4 -0.00469 0.00989 -0.02578
Ba5 0.01224 -0.00325 -0.01899
Ba6 -0.01340 0.00240 0.02304
Ba7 0.00563 -0.01165 0.02088
Ba8 0.00545 -0.01138 -0.05025
Ba9 0.00645 -0.00998 -0.02248
Ba10 0.00675 -0.01802 0.04632
Ba11 0.01206 -0.00209 0.02581
Ba12 -0.01358 0.00156 -0.01899
Pb1 -0.00415 0.00597 0.00043
Pb2 -0.00166 0.00385 -0.00043

strain zz -1%
stress -0.9552 -0.9148 -2.6411 0.0234 -0.0005 0.0749
ε∞ 4.088625 4.082427 3.973263 -0.003472 0.000844 -0.019703
O1 -0.00981 0.05887 -0.10628
O2 0.03159 -0.00188 -0.05518
O3 -0.09385 -0.07360 -0.03634
O4 0.00778 0.00438 0.00716
O5 0.06645 -0.10423 -0.16989
O6 0.10424 -0.06239 0.22364
O7 0.06079 -0.10283 0.17283
O8 0.13107 -0.04435 -0.31649
O9 -0.09546 -0.07952 0.03312
O10 0.00782 0.00964 -0.00997
O11 -0.00309 0.04268 0.09409
O12 0.04256 -0.02559 0.09700
O13 0.00455 -0.03785 0.04676
O14 -0.02498 0.02645 0.02942
O15 -0.00932 0.00621 0.03439
O16 0.00819 -0.00638 -0.03926
O17 0.02545 -0.02567 -0.02589
O18 -0.00537 0.03189 -0.03951
O19 -0.03081 0.00914 -0.05381
O20 0.01393 -0.06136 -0.10716
O21 -0.00808 -0.00611 0.00841
O22 0.08829 0.07237 -0.03182
O23 -0.10956 0.06253 0.23022
O24 -0.06149 0.10064 -0.15647
O25 -0.10229 0.06699 -0.21559
O26 -0.06289 0.10148 0.16747
O27 -0.00856 -0.00423 -0.00384
O28 0.08906 0.06922 0.02762
O29 -0.02903 0.00140 0.05256
O30 0.01188 -0.05826 0.10703
O31 0.03651 -0.04039 0.05606
O32 0.00227 0.02766 0.01881
O33 -0.00684 0.00792 -0.03362
O34 0.00501 -0.00843 0.03994
O35 -0.00008 -0.03039 -0.02504
O36 -0.03262 0.03878 -0.05360
Si1 -0.00033 0.01483 -0.08683
Si2 -0.14681 0.04641 0.05308
Si3 0.00266 -0.00056 0.09084
Ti1 -0.00862 0.00473 0.27945
Ti2 -0.00320 0.01096 -0.27665
Ge1 -0.12768 0.06288 -0.00281
Ge2 0.12835 -0.05811 -0.00739
Ge3 0.12069 -0.06402 -0.00927
Zr1 -0.00781 0.01547 -0.00213
Zr2 0.00068 -0.00031 -0.00949
Ba1 0.00116 -0.01331 0.05401
Ba2 0.00487 -0.00705 -0.01975
Ba3 0.00211 -0.00936 -0.05323
Ba4 0.00197 -0.00839 0.02823
Ba5 -0.01187 0.00402 0.02283
Ba6 0.01307 -0.00380 -0.02619
Ba7 -0.00268 0.01010 -0.02311
Ba8 -0.00504 0.01228 0.05552
Ba9 -0.00621 0.00978 0.02552
Ba10 -0.00437 0.01782 -0.05241
Ba11 -0.01212 0.00198 -0.02983
Ba12 0.01392 -0.00131 0.02232
Pb1 0.00348 -0.00634 -0.00039
Pb2 0.00049 -0.00353 0.00096

strain yz +2%
stress -0.0540 -0.0460 -0.1101 1.8305 -0.1332 0.0326
ε∞ 4.092453 4.083024 3.984575 0.001571 0.005291 -0.015925
O1 -0.05868 0.31319 -0.15512
O2 -0.03044 -0.03591 -0.01660
O3 0.16601 0.19171 0.18264
O4 -0.06036 -0.07728 0.00314
O5 -0.08117 0.23777 0.14625
O6 0.07383 -0.04210 0.12439
O7 0.08757 -0.26289 0.15618
O8 -0.05415 0.05506 0.08937
O9 -0.18154 -0.19459 0.19057
O10 0.05915 0.09269 0.01286
O11 0.02759 -0.31103 -0.15257
O12 0.05799 -0.01342 0.03872
O13 -0.00258 -0.07933 0.05564
O14 0.08238 -0.14621 -0.11582
O15 0.02433 0.01507 -0.00467
O16 -0.02438 -0.01417 0.00234
O17 -0.08171 0.14587 0.11646
O18 0.01099 0.07481 -0.05002
O19 -0.03103 -0.03127 0.01012
O20 -0.05185 0.29012 0.14789
O21 -0.06781 -0.08666 -0.00121
O22 0.17049 0.19062 -0.17771
O23 0.07010 -0.03708 -0.11786
O24 -0.08866 0.26104 -0.14850
O25 -0.07598 0.04848 -0.12999
O26 0.07239 -0.23519 -0.13264
O27 0.06054 0.07899 -0.00440
O28 -0.16364 -0.18777 -0.17530
O29 0.02596 0.03124 0.01900
O30 0.06195 -0.29734 0.15173
O31 0.08478 -0.15544 0.15759
O32 -0.01180 -0.07602 -0.02807
O33 -0.03169 -0.02267 -0.00149
O34 0.03321 0.02224 0.00520
O35 0.00589 0.06459 0.03693
O36 -0.08355 0.15189 -0.15131
Si1 -0.48103 0.05740 -0.04673
Si2 -0.15887 0.27472 -0.11267
Si3 0.48413 -0.05322 0.02212
Ti1 0.24673 -0.38593 -0.01106
Ti2 -0.23601 0.38341 -0.03201
Ge1 0.14036 -0.26293 -0.11517
Ge2 0.15460 -0.25582 0.12030
Ge3 -0.13385 0.24831 0.11955
Zr1 0.02437 0.09596 -0.03137
Zr2 -0.03320 -0.06089 0.00203
Ba1 0.03795 -0.06056 0.02506
Ba2 -0.01056 0.02397 0.01483
Ba3 -0.02977 0.06212 0.02066
Ba4 0.01699 -0.02833 0.02586
Ba5 0.01370 0.03794 -0.00719
Ba6 -0.01774 -0.03685 0.00654
Ba7 -0.01603 0.02921 -0.02507
Ba8 0.02919 -0.06850 -0.02466
Ba9 0.01599 -0.01754 -0.01986
Ba10 -0.03738 0.05479 -0.02982
Ba11 -0.00995 -0.02703 -0.00389
Ba12 0.01498 0.02775 0.00090
Pb1 -0.00596 0.00111 0.01387
Pb2 -0.00274 0.00189 0.00409

strain yz -2%
stress -0.0241 -0.0843 -0.0226 -1.8285 0.1332 0.0025
ε∞ 4.094280 4.084627 3.986213 -0.008560 -0.003435 -0.016179
O1 0.04750 -0.28941 0.14465
O2 0.03037 0.04381 0.02445
O3 -0.17420 -0.20160 -0.18744
O4 0.05926 0.07512 -0.00471
O5 0.09424 -0.25423 -0.16522
O6 -0.06925 0.03979 -0.12082
O7 -0.07536 0.24561 -0.13698
O8 0.05549 -0.05759 -0.08693
O9 0.17562 0.18409 -0.18764
O10 -0.05734 -0.09188 -0.01124
O11 -0.03455 0.33151 0.15853
O12 -0.05512 0.02010 -0.04232
O13 0.00504 0.06921 -0.04761
O14 -0.09010 0.15590 0.12258
O15 -0.02417 -0.01441 0.00260
O16 0.02354 0.01312 -0.00033
O17 0.08981 -0.15592 -0.12233
O18 -0.01307 -0.06542 0.04242
O19 0.02826 0.02605 -0.00655
O20 0.06382 -0.31481 -0.15926
O21 0.06996 0.08862 0.00093
O22 -0.16536 -0.18162 0.17417
O23 -0.07566 0.04186 0.12168
O24 0.07672 -0.24686 0.13141
O25 0.07061 -0.04514 0.12528
O26 -0.08615 0.25201 0.15289
O27 -0.05988 -0.07685 0.00591
O28 0.17072 0.19646 0.17869
O29 -0.02555 -0.03829 -0.02598
O30 -0.05049 0.27396 -0.14172
O31 -0.07891 0.14731 -0.14830
O32 0.01032 0.08167 0.03143
O33 0.03304 0.02149 0.00138
O34 -0.03450 -0.02142 -0.00528
O35 -0.00409 -0.07026 -0.04063
O36 0.07898 -0.14427 0.14157
Si1 0.48539 -0.05662 0.02293
Si2 0.15037 -0.29615 0.09284
Si3 -0.48842 0.05545 0.00241
Ti1 -0.24991 0.38948 0.03898
Ti2 0.23870 -0.38416 0.00217
Ge1 -0.14651 0.24393 0.13267
Ge2 -0.14966 0.27394 -0.10134
Ge3 0.13997 -0.22980 -0.13610
Zr1 -0.02949 -0.08915 0.03187
Zr2 0.03745 0.05634 -0.00583
Ba1 -0.03735 0.06140 -0.02695
Ba2 0.01208 -0.02698 -0.01580
Ba3 0.03210 -0.06322 -0.01761
Ba4 -0.01794 0.02622 -0.02608
Ba5 -0.01318 -0.03369 0.00315
Ba6 0.01805 0.03198 -0.00121
Ba7 0.01726 -0.02679 0.02524
Ba8 -0.03112 0.06973 0.02139
Ba9 -0.01767 0.02022 0.02046
Ba10 0.03720 -0.05530 0.03240
Ba11 0.00979 0.02990 0.00816
Ba12 -0.01436 -0.03028 -0.00515
Pb1 0.00572 -0.00198 -0.01428
Pb2 0.00203 -0.00217 -0.00359

strain xz +2%
stress -0.0446 -0.0251 -0.0635 -0.1315 1.9515 -0.0016
ε∞ 4.094056 4.084179 3.985870 -0.000194 0.012229 -0.015806
O1 0.05266 -0.04957 0.04049
O2 0.09078 -0.05110 -0.06652
O3 0.22787 0.14876 0.23337
O4 0.01412 -0.02070 0.01502
O5 0.16599 -0.08149 -0.10549
O6 -0.19677 0.06159 -0.19327
O7 -0.16386 0.06462 -0.08748
O8 0.26906 -0.05868 -0.29544
O9 -0.26444 -0.16390 0.25659
O10 0.00934 0.02207 0.05271
O11 -0.04963 0.03684 0.03811
O12 -0.12537 0.07255 -0.10446
O13 -0.00122 0.03959 -0.03802
O14 -0.14046 0.06269 0.09844
O15 0.00951 0.01349 0.02546
O16 -0.00840 -0.00860 -0.02575
O17 0.13526 -0.05980 -0.09630
O18 -0.01426 -0.03027 0.03786
O19 0.07947 -0.04720 0.05443
O20 0.06147 -0.06044 -0.04734
O21 0.00359 -0.02543 -0.01340
O22 0.24990 0.15668 -0.23802
O23 -0.21599 0.07167 0.22385
O24 0.16807 -0.06685 0.08196
O25 0.19308 -0.06154 0.18592
O26 -0.16309 0.06945 0.09282
O27 -0.00498 0.02206 -0.01359
O28 -0.22225 -0.14511 -0.22522
O29 -0.08373 0.04659 0.06266
O30 -0.05745 0.05263 -0.04394
O31 -0.11771 0.05966 -0.11858
O32 0.00597 0.03141 0.01624
O33 -0.00114 -0.01460 0.03037
O34 -0.00326 0.01093 -0.02710
O35 -0.00415 -0.03449 -0.01875
O36 0.11589 -0.05612 0.11574
Si1 -0.17194 -0.44634 0.00461
Si2 -0.04616 -0.11945 0.25400
Si3 0.17637 0.44447 -0.01438
Ti1 -0.18831 0.21301 0.02974
Ti2 0.18512 -0.19503 0.00522
Ge1 -0.00596 0.12295 0.21577
Ge2 0.03036 0.11490 -0.21600
Ge3 0.00271 -0.12067 -0.20115
Zr1 -0.03752 -0.09399 0.02219
Zr2 0.04249 0.07801 -0.00660
Ba1 -0.01116 0.03322 -0.00777
Ba2 -0.00790 0.00318 -0.01331
Ba3 -0.00299 -0.02477 -0.00776
Ba4 0.01186 -0.00001 -0.02227
Ba5 0.00910 -0.01041 0.01176
Ba6 0.00241 0.00533 -0.00891
Ba7 -0.01508 -0.00145 0.01623
Ba8 -0.00271 0.02504 0.01373
Ba9 0.00428 0.00338 0.01586
Ba10 0.00892 -0.03603 0.01519
Ba11 -0.01254 0.01166 0.00862
Ba12 0.01771 -0.00669 -0.01123
Pb1 0.00073 -0.00500 -0.00405
Pb2 -0.00364 -0.00270 -0.00284

strain xz -2%
stress -0.0528 -0.0482 -0.0699 0.1341 -1.9492 0.0166
ε∞ 4.094294 4.083267 3.985294 -0.006802 -0.010268 -0.016367
O1 -0.05282 0.05380 -0.04019
O2 -0.08278 0.04609 0.05460
O3 -0.24490 -0.15683 -0.24358
O4 -0.01982 0.01706 -0.01464
O5 -0.16261 0.07279 0.09780
O6 0.20808 -0.07028 0.21677
O7 0.16716 -0.07209 0.09355
O8 -0.25531 0.05244 0.27005
O9 0.24744 0.15476 -0.24851
O10 -0.01380 -0.02314 -0.05331
O11 0.05181 -0.03797 -0.04148
O12 0.13579 -0.07881 0.11542
O13 0.00048 -0.04220 0.03587
O14 0.13360 -0.05661 -0.09269
O15 -0.01180 -0.01207 -0.02960
O16 0.01006 0.00663 0.02985
O17 -0.12804 0.05386 0.09135
O18 0.01412 0.03183 -0.03448
O19 -0.08928 0.05434 -0.06814
O20 -0.06054 0.05488 0.04687
O21 0.00371 0.02937 0.01474
O22 -0.23406 -0.14820 0.22981
O23 0.20319 -0.06105 -0.19821
O24 -0.16976 0.07241 -0.08759
O25 -0.20441 0.07122 -0.20920
O26 0.16002 -0.06106 -0.08415
O27 0.01071 -0.01834 0.01289
O28 0.23845 0.15195 0.23364
O29 0.07573 -0.04192 -0.05081
O30 0.05819 -0.05761 0.04393
O31 0.12399 -0.06307 0.12438
O32 -0.00312 -0.03426 -0.02343
O33 0.00025 0.01458 -0.02874
O34 0.00394 -0.01118 0.02552
O35 0.00159 0.03719 0.02517
O36 -0.12154 0.05941 -0.12171
Si1 0.17478 0.44547 -0.00900
Si2 0.01830 0.13505 -0.24626
Si3 -0.17789 -0.44147 0.01980
Ti1 0.18591 -0.20909 -0.02129
Ti2 -0.18171 0.19413 -0.01554
Ge1 -0.01629 -0.10584 -0.21677
Ge2 -0.00928 -0.13224 0.21222
Ge3 0.01893 0.10474 0.20177
Zr1 0.03398 0.09952 -0.01827
Zr2 -0.03825 -0.08264 0.00284
Ba1 0.01222 -0.03078 0.00800
Ba2 0.01127 -0.00431 0.01592
Ba3 0.00627 0.02563 0.01040
Ba4 -0.01018 -0.00053 0.01947
Ba5 -0.01004 0.01004 -0.00885
Ba6 -0.00183 -0.00594 0.00627
Ba7 0.01308 0.00150 -0.01349
Ba8 -0.00045 -0.02584 -0.01605
Ba9 -0.00844 -0.00219 -0.01770
Ba10 -0.00965 0.03386 -0.01465
Ba11 0.01086 -0.01244 -0.01076
Ba12 -0.01594 0.00757 0.01308
Pb1 -0.00164 0.00487 0.00378
Pb2 0.00221 0.00300 0.00334

strain xy +2%
stress 0.0881 -0.3107 -0.1729 0.0156 -0.0089 1.9370
ε∞ 4.084070 4.077789 3.985879 -0.003521 0.001042 -0.006265
O1 -0.12691 0.24831 -0.05092
O2 0.04169 -0.04245 -0.06161
O3 0.22363 0.26538 0.14468
O4 0.04433 0.06961 -0.02312
O5 0.11478 -0.14601 -0.09281
O6 0.04769 -0.03969 0.05622
O7 0.12270 -0.15036 0.08603
O8 0.02294 -0.04349 -0.04065
O9 0.22411 0.25155 -0.15186
O10 0.10180 0.12337 0.02710
O11 -0.14231 0.25384 0.02906
O12 0.06094 -0.10237 0.08816
O13 0.02377 -0.03246 0.02712
O14 -0.12285 0.12943 0.04206
O15 -0.01530 -0.02450 0.05033
O16 0.01129 0.01014 -0.05068
O17 0.11917 -0.12366 -0.04000
O18 -0.01973 0.02538 -0.01823
O19 -0.04408 0.05262 -0.06605
O20 0.12861 -0.24963 -0.05689
O21 -0.03951 -0.07596 -0.02987
O22 -0.23491 -0.25220 0.14553
O23 -0.04509 0.03793 0.05585
O24 -0.11903 0.15298 -0.08737
O25 -0.05083 0.04535 -0.05526
O26 -0.11411 0.15284 0.08697
O27 -0.03614 -0.07159 0.02395
O28 -0.23235 -0.27490 -0.13980
O29 -0.03166 0.03619 0.05674
O30 0.13199 -0.25081 0.05521
O31 0.09901 -0.09896 0.04554
O32 -0.02411 0.03599 0.01498
O33 -0.00900 -0.01319 -0.05695
O34 0.01928 0.02008 0.05167
O35 0.02892 -0.03583 -0.02149
O36 -0.09631 0.09783 -0.04193
Si1 0.02104 -0.02017 -0.40645
Si2 -0.25814 -0.24519 -0.15258
Si3 -0.02600 0.02088 0.40095
Ti1 -0.01512 -0.00167 0.30426
Ti2 0.00137 -0.00028 -0.28830
Ge1 -0.26612 -0.24705 0.14001
Ge2 0.27263 0.25730 0.15008
Ge3 0.26049 0.26120 -0.13809
Zr1 -0.01985 0.00781 -0.06982
Zr2 -0.03263 -0.00924 0.05638
Ba1 0.04014 0.00124 0.02627
Ba2 -0.00371 -0.01523 0.01607
Ba3 0.04407 0.00406 -0.01903
Ba4 -0.01181 -0.00746 -0.01271
Ba5 -0.00584 -0.04702 -0.00378
Ba6 0.00496 0.05093 0.00063
Ba7 0.00390 0.00335 0.01208
Ba8 -0.03498 -0.00688 0.01942
Ba9 0.00703 0.01493 -0.00932
Ba10 -0.04568 0.00070 -0.02818
Ba11 -0.00477 -0.05061 0.00799
Ba12 -0.00035 0.05021 -0.00414
Pb1 0.00871 0.00500 -0.00351
Pb2 -0.00178 -0.00760 0.00011

strain xy -2%
stress -0.2312 0.2014 0.0940 -0.0145 0.0093 -1.9629
ε∞ 4.102970 4.089983 3.984483 -0.003471 0.000841 -0.026755
O1 0.12235 -0.23159 0.04210
O2 -0.03910 0.04000 0.05752
O3 -0.24567 -0.27716 -0.15893
O4 -0.05443 -0.07332 0.02550
O5 -0.11242 0.13897 0.08627
O6 -0.04542 0.03716 -0.05243
O7 -0.12110 0.14339 -0.07963
O8 -0.02410 0.04143 0.04187
O9 -0.24319 -0.26473 0.16508
O10 -0.11293 -0.12423 -0.03072
O11 0.14089 -0.24027 -0.02418
O12 -0.05921 0.09855 -0.08249
O13 -0.02544 0.03010 -0.02474
O14 0.11477 -0.11915 -0.03661
O15 0.01417 0.02363 -0.05742
O16 -0.00971 -0.00945 0.05750
O17 -0.11092 0.11376 0.03536
O18 0.02141 -0.02349 0.01651
O19 0.03937 -0.04786 0.05901
O20 -0.12304 0.23205 0.04691
O21 0.05075 0.07960 0.03426
O22 0.25482 0.26509 -0.15825
O23 0.04173 -0.03384 -0.05148
O24 0.11758 -0.14744 0.08213
O25 0.04796 -0.04198 0.05047
O26 0.11110 -0.14524 -0.07915
O27 0.04659 0.07665 -0.02697
O28 0.25573 0.28690 0.15328
O29 0.02982 -0.03391 -0.05231
O30 -0.12632 0.23276 -0.04573
O31 -0.09550 0.09412 -0.04280
O32 0.02671 -0.03757 -0.01560
O33 0.00799 0.01119 0.06245
O34 -0.01971 -0.01912 -0.05644
O35 -0.03111 0.03737 0.02172
O36 0.09379 -0.09255 0.03864
Si1 -0.01637 0.01749 0.41580
Si2 0.28883 0.25262 0.14457
Si3 0.01957 -0.01814 -0.40975
Ti1 0.01425 0.00330 -0.30088
Ti2 0.00251 0.00046 0.28208
Ge1 0.29693 0.25666 -0.13135
Ge2 -0.30494 -0.26760 -0.14216
Ge3 -0.29233 -0.27065 0.13007
Zr1 0.01694 -0.00329 0.06977
Zr2 0.03915 0.00558 -0.05800
Ba1 -0.03707 -0.00210 -0.02440
Ba2 0.00084 0.01434 -0.01709
Ba3 -0.04030 -0.00644 0.01837
Ba4 0.00642 0.00783 0.01346
Ba5 0.00748 0.04543 0.00236
Ba6 -0.00668 -0.04946 0.00148
Ba7 0.00103 -0.00397 -0.01264
Ba8 0.03130 0.00921 -0.01907
Ba9 -0.00481 -0.01441 0.01009
Ba10 0.04331 0.00075 0.02682
Ba11 0.00573 0.04850 -0.00680
Ba12 -0.00066 -0.04749 0.00290
Pb1 -0.01036 -0.00648 0.00353
Pb2 0.00100 0.00801 0.00018
```

For the strain xx, ε∞ xx has the slope (4.109292 − 4.079075)/0.02 = 1.5109. The slope of the inverse is −ε∞⁻¹ (slope) ε∞⁻¹. Here and for the indices, ε∞ is the unstrained one of the permittivity's run, from a mesh of 2×3×2, whose xx, yy, zz, yz, xz and xy are 4.1071, 4.0883, 3.9960, -0.0002, 0.0020, -0.0141. With the light's pairs xx, yy, zz, yz, xz and xy as rows and the strains as columns, and averaged over the symmetry, p with the atoms held is:

```
-0.089  -0.026  -0.031   0.003   0.000   0.028
-0.010  -0.098  -0.009   0.002  -0.001   0.018
-0.023  -0.010  -0.079   0.003  -0.001  -0.002
-0.002   0.001   0.000  -0.016  -0.010   0.000
 0.001   0.001  -0.001  -0.013  -0.034   0.000
 0.011  -0.009  -0.020   0.000  -0.001  -0.030
```

The strain's forces shift the atoms by the inverse of the force constants times those forces, and the Raman tensors turn the shifts into a further change of ε∞, 4π/V times their product. That adds:

```
 0.088   0.092   0.099   0.006   0.001  -0.022
 0.074   0.149   0.111   0.004  -0.006  -0.018
 0.098   0.128   0.173   0.002  -0.005   0.005
-0.003   0.005   0.000   0.039  -0.008  -0.001
-0.001   0.001  -0.001  -0.013   0.039  -0.002
-0.002   0.001   0.010   0.004  -0.002   0.015
```

So the whole tensor is:

```
-0.001   0.066   0.068   0.009   0.001   0.006
 0.064   0.052   0.102   0.006  -0.007   0.000
 0.075   0.118   0.094   0.005  -0.006   0.003
-0.005   0.006   0.000   0.023  -0.018  -0.001
 0.000   0.001  -0.002  -0.027   0.004  -0.002
 0.010  -0.008  -0.010   0.004  -0.003  -0.015
```

The strain yy was repeated from a mesh of 3×3×3, which returned these values of ε∞ for its two senses:

```
4.111728 4.104646 3.997742 -0.000441 0.002061 -0.013225
4.101620 4.071756 3.993834 -0.000310 0.002232 -0.016108
```

Its largest entry is p₃₂ = 0.118. The tests of the frequencies move the ions' part by up to 0.0010, and the Raman tensors' error by up to 0.0007. That repeat moves its column by up to 0.0036. In quadrature, and rounded up, that is ±0.004. The cutoff and the size of the strains weren't tested.

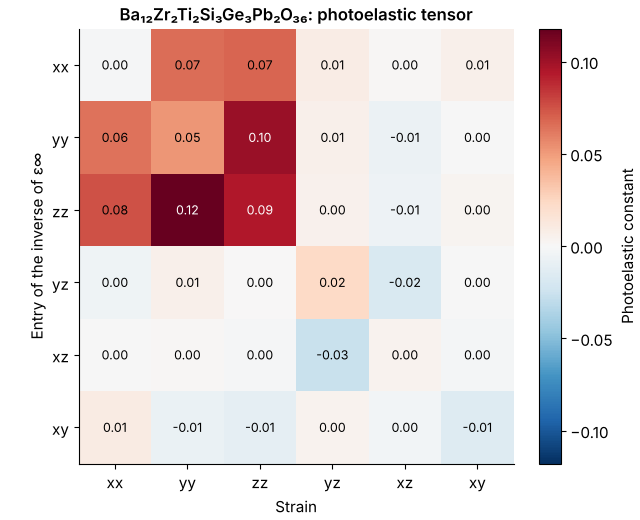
The photoelastic constants of polymorph F1 of Ba12Zr2Ti2Si3Ge3Pb2O36, with the atoms free: the change of each entry of the inverse of ε∞ for each strain.

The same stresses and forces give the elastic constants in GPa, with the atoms free:

```
208.0   51.9   57.0    0.5    1.7   -6.0
 51.9  175.1   38.3   -0.3    0.6   -3.5
 57.0   38.3  163.2   -3.1    3.1   -0.5
  0.5   -0.3   -3.1   41.1    0.8    2.9
  1.7    0.6    3.1    0.8   59.2    0.0
 -6.0   -3.5   -0.5    2.9    0.0   50.2
```

Their inverse gives the strains for a pressure of 1 GPa as -0.2659, -0.4000, -0.4274, -0.0274, 0.0348, -0.0624%. Through p, ε∞ then changes by 0.00938, 0.01366 and 0.01724 along x, y and z, and over 2n that is 0.00231, 0.00338 and 0.00431 in the index for each GPa.

Sound bends light in proportion to n⁶p²/ρv³. The density ρ is 6204 kg/m³, and the speed v of a compression along each axis, taken as √(C/ρ) with that axis's own constant, is 5790, 5313 and 5128 m/s. With the light's polarisation as rows and the sound's direction as columns, the figures in 10⁻¹⁵ s³/kg are:

```
0.00  0.32  0.39
0.23  0.20  0.84
0.30  0.95  0.68
```

That leaves out the coupling to shear waves along an axis of low symmetry.

The error bars are numerical, and rounded up. They leave out the functional's own error, which is usually the larger, and all effects of temperature.

These are this log's own runs. The modes and the unstrained crystal's tensors are from those of the earlier logs, whose wall times name their builds.

```
Our DFT code, r²SCAN+rVV10, the stress and forces of a strained cell: 60 atoms (P1 at rest), 3×3×3 k-points, 500 eV, 35 s (median of 12 runs) on one NVIDIA H100 GPU
Our DFT code, r²SCAN, ε∞ of a strained cell: 60 atoms (P1 at rest), 2×3×2 k-points, 500 eV, 125 s (median of 12 runs) on one NVIDIA H100 GPU; the unmoved cell's ε∞ took 7 s, but in a newer build
Our DFT code, r²SCAN, ε∞ of a strained cell, from a finer mesh: 60 atoms (P1 at rest), 3×3×3 k-points, 500 eV, 174 s (median of 2 runs) on one NVIDIA H100 GPU
```
